# Growing a film: the amorphous limit and substrates: Li5H2NO2, polymorph S26

The nominal charges in Li5H2NO2 are Li +1, H +1, N -3 and O -2.

Five copies of S1, of 120 atoms each, were melted in the learned potential at 2500 K, which is superheated and no melting point, and held there for 8 ps. Each liquid was relaxed as it stood, and also cooled from 1875 to 500 K at 43 K/ps and then relaxed.

To melt it, the crystal was expanded and heated in steps. The slowest element's mean square displacement in each step, as the median of the five, and then in each held liquid over its second half:
```
1200 K  0.30 Å²
1600 K  0.49 Å²
2000 K  2.18 Å²
2500 K  10.62 Å²
in the liquids: 18.6 20.5 15.8 15.9 27.0 Å²
```

Energies in meV/atom at 0 K. Strongest Bragg peak (S1 has 1.00; above 0.5 not counted as a glass). Share of the nominal anions bonded to another one.
```
melt  quench   E - E(S1)  V/V(S1)  Bragg peak  paired anions
   1  at once     +144.6     1.14        0.10           0.00
   2  at once     +144.1     1.12        0.13           0.00
   3  at once     +117.2     1.05        0.14           0.00
   4  at once     +127.7     1.09        0.19           0.00
   5  at once     +129.5     1.07        0.15           0.00
   1  cooled       +98.2     1.08        0.68           0.00  crystallised, left out
   2  cooled      +110.9     1.09        0.10           0.00
   3  cooled       +58.3     1.05        0.85           0.00  crystallised, left out
   4  cooled      +102.7     1.07        0.43           0.00
   5  cooled      +109.7     1.16        0.18           0.00
at once: 5 glasses, lowest +117.2, mean +132.6, standard deviation 11.7
cooled: 3 glasses, lowest +102.7, mean +107.8, standard deviation 4.4
```

The samples are small and were cooled in picoseconds, so a real amorphous film would lie lower, and the limit is an upper bound. The standard deviation is between melts, and leaves out the error of the potential. Only lattices were compared, with nothing calculated of the interface or of reactions at it. Matches in large cells often arise by chance.

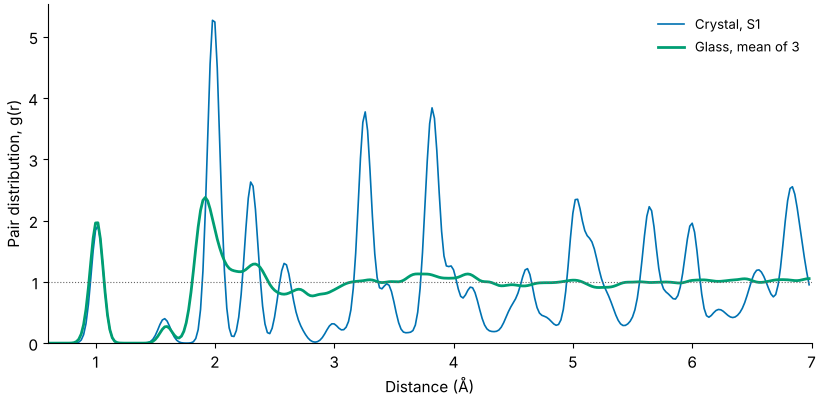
The pair distribution of all atoms in S1 and in the cooled glasses, broadened by 0.05 Å.

Each close polymorph's matches follow. Planes are indexed in the conventional cell on the first line, and a positive strain stretches the film.

```
S26: P1, a b c 4.627 7.331 14.805, angles 78.6 81.1 71.9, from DFT
substrate  face        film plane  cells, film:substrate  area (Å²)  film's strains (%)
KBr        (0 0 1)     (0 0 1)                       2:3       64.1  +0.03 -0.62
CdTe       (0 0 1)     (0 0 1)                       2:3       63.8  -0.18 -0.83
MgF2       (0 0 1)     (0 0 1)                       2:3       63.3  -0.56 -1.21
TiO2       (0 0 1)     (0 0 1)                       2:3       63.0  -0.83 -1.47
Al2O3      (0 1 -1 2)  (0 1 1)                       1:3       72.9  +2.65 +1.20
substrates that match: 5 of 29
```

```
S27: P1, a b c 4.636 7.326 14.447, angles 90.0 90.0 108.0, from DFT
substrate  face        film plane  cells, film:substrate  area (Å²)  film's strains (%)
KBr        (0 0 1)     (0 0 1)                       2:3       64.1  -0.02 -0.73
CdTe       (0 0 1)     (0 0 1)                       2:3       63.8  -0.23 -0.94
MgF2       (0 0 1)     (0 0 1)                       2:3       63.3  -0.61 -1.31
TiO2       (0 0 1)     (0 0 1)                       2:3       63.0  -0.87 -1.58
Al2O3      (0 1 -1 2)  (0 1 -2)                      1:4       97.2  +2.56 +1.92
substrates that match: 5 of 29
```

```
S1: C2/c, a b c 29.291 4.647 4.636, angles 90.0 97.4 90.0, from DFT
substrate  face        film plane  cells, film:substrate  area (Å²)  film's strains (%)
KBr        (0 0 1)     (1 0 0)                       1:1       21.4  -0.30 -0.53
CdTe       (0 0 1)     (1 0 0)                       1:1       21.3  -0.50 -0.73
MgF2       (0 0 1)     (1 0 0)                       1:1       21.1  -0.88 -1.11
TiO2       (0 0 1)     (1 0 0)                       1:1       21.0  -1.15 -1.38
MgO        (0 0 1)     (1 0 0)                       2:5       43.8  +0.96 +0.73
substrates that match: 5 of 29
```

```
S30: P1, a b c 3.288 3.294 28.824, angles 89.9 86.7 89.5, from DFT
substrate  face        film plane  cells, film:substrate  area (Å²)  film's strains (%)
KBr        (0 0 1)     (0 0 1)                       2:1       21.4  -0.27 -1.09
CdTe       (0 0 1)     (0 0 1)                       2:1       21.3  -0.48 -1.30
MgF2       (0 0 1)     (0 0 1)                       2:1       21.1  -0.86 -1.68
TiO2       (0 0 1)     (0 0 1)                       2:1       21.0  -1.13 -1.94
Pt         (1 1 1)     (0 0 1)                       3:5       33.4  +2.97 -0.12
ZnO        (0 0 0 1)   (1 0 0)                      1:10       90.4  -1.90 -2.93
substrates that match: 6 of 29
```

```
S25: P2_1, a b c 4.643 3.212 10.327, angles 90.0 92.0 90.0, from DFT
substrate  face        film plane  cells, film:substrate  area (Å²)  film's strains (%)
CdTe       (1 1 0)     (0 0 1)                       2:1       30.1  +1.54 -0.66
ZnO        (0 0 0 1)   (1 0 -1)                      1:4       36.2  +0.58 +0.15
TiO2       (1 1 0)     (1 0 1)                       2:4       76.5  +2.93 +0.88
substrates that match: 3 of 29
```

```
S29: P1, a b c 3.216 4.647 20.647, angles 90.4 91.2 90.5, from DFT
substrate  face        film plane  cells, film:substrate  area (Å²)  film's strains (%)
CdTe       (1 1 0)     (0 0 1)                       2:1       30.1  +1.52 -0.84
ZnO        (0 0 0 1)   (0 1 -2)                      1:8       72.3  +1.14 -1.55
substrates that match: 2 of 29
```

```
S5: P-1, a b c 4.635 4.638 14.796, angles 94.2 92.8 90.1, from DFT
substrate  face        film plane  cells, film:substrate  area (Å²)  film's strains (%)
KBr        (0 0 1)     (0 0 1)                       1:1       21.4  -0.24 -0.37
CdTe       (0 0 1)     (0 0 1)                       1:1       21.3  -0.45 -0.57
MgF2       (0 0 1)     (0 0 1)                       1:1       21.1  -0.83 -0.95
TiO2       (0 0 1)     (0 0 1)                       1:1       21.0  -1.10 -1.22
MgO        (0 0 1)     (0 0 1)                       2:5       43.8  +1.02 +0.89
substrates that match: 5 of 29
```

```
S43: P-1, a b c 4.627 7.358 14.852, angles 78.6 81.2 72.2, from DFT
substrate  face        film plane  cells, film:substrate  area (Å²)  film's strains (%)
KBr        (0 0 1)     (0 0 1)                       2:3       64.1  +0.10 -1.23
CdTe       (0 0 1)     (0 0 1)                       2:3       63.8  -0.10 -1.44
MgF2       (0 0 1)     (0 0 1)                       2:3       63.3  -0.48 -1.82
TiO2       (0 0 1)     (0 0 1)                       2:3       63.0  -0.75 -2.08
Al2O3      (0 1 -1 2)  (0 1 1)                       1:3       72.9  +2.66 +0.85
substrates that match: 5 of 29
```

```
S12: P-1, a b c 4.635 4.642 14.964, angles 97.5 94.9 90.0, from DFT
substrate  face        film plane  cells, film:substrate  area (Å²)  film's strains (%)
KBr        (0 0 1)     (0 0 1)                       1:1       21.4  -0.28 -0.43
CdTe       (0 0 1)     (0 0 1)                       1:1       21.3  -0.48 -0.63
MgF2       (0 0 1)     (0 0 1)                       1:1       21.1  -0.86 -1.01
TiO2       (0 0 1)     (0 0 1)                       1:1       21.0  -1.13 -1.28
MgO        (0 0 1)     (0 0 1)                       2:5       43.8  +0.99 +0.83
substrates that match: 5 of 29
```

```
S20: P-1, a b c 4.634 4.638 15.031, angles 97.6 93.4 90.0, from DFT
substrate  face        film plane  cells, film:substrate  area (Å²)  film's strains (%)
KBr        (0 0 1)     (0 0 1)                       1:1       21.4  -0.25 -0.34
CdTe       (0 0 1)     (0 0 1)                       1:1       21.3  -0.46 -0.54
MgF2       (0 0 1)     (0 0 1)                       1:1       21.1  -0.84 -0.92
TiO2       (0 0 1)     (0 0 1)                       1:1       21.0  -1.11 -1.19
MgO        (0 0 1)     (0 0 1)                       2:5       43.8  +1.01 +0.93
substrates that match: 5 of 29
```

Those substrates' conventional cells, in Å, as relaxed in r²SCAN+rVV10:
```
KBr      Fm-3m     6.537 6.537 6.537
CdTe     F-43m     6.523 6.523 6.523
MgF2     P4_2/mnm  4.595 4.595 3.030
TiO2     P4_2/mnm  4.583 4.583 2.951
Al2O3    R-3c      4.750 4.750 12.962
MgO      Fm-3m     4.187 4.187 4.187
Pt       Fm-3m     3.929 3.929 3.929
ZnO      P6_3mc    3.231 3.231 5.201
```
